# Raman spectrum: Cs5NaSb2O8, polymorph F1

The nominal charges in Cs5NaSb2O8 are Cs +1, Na +1, Sb +5 and O -2.

The state of this polymorph that was run is F1-4.

## The Raman tensors

A vibration scatters light if it changes the polarisability. The modes are from r²SCAN+rVV10. Third-order perturbation theory in r²SCAN, in our DFT code, gives how a shift of each atom changes the cell's polarisability. It bounds its own error by the change between its k-meshes and by a sum rule.

The log of the vibrations tells of the occupations.

It returned these slopes of the polarisability in Å², for a shift of each atom along each axis, and 0.0898 Å² as the bound on any one's error. They were then made to sum to zero over the atoms, and averaged over the symmetry.

| Atom | Shift | xx | yy | zz | yz | xz | xy |
| --- | --- | --- | --- | --- | --- | --- | --- |
| O1 | x | -2.5748 | -0.7537 | -1.8649 | 0.0952 | -1.7072 | 0.4041 |
| O1 | y | 0.7608 | 2.6815 | 1.9305 | -1.7321 | 0.0862 | -0.3911 |
| O1 | z | -2.4999 | -2.5292 | -8.0361 | 1.2094 | -1.1326 | 0.2985 |
| O2 | x | 2.5748 | 0.7537 | 1.8649 | -0.0952 | 1.7072 | -0.4041 |
| O2 | y | -0.7608 | -2.6815 | -1.9305 | 1.7321 | -0.0862 | 0.3911 |
| O2 | z | 2.4999 | 2.5292 | 8.0361 | -1.2094 | 1.1326 | -0.2985 |
| O3 | x | -2.7311 | -0.7923 | -1.9047 | 0.1164 | 1.7132 | -0.4380 |
| O3 | y | -0.8162 | -2.7641 | -1.9377 | 1.7147 | 0.1155 | -0.4265 |
| O3 | z | 2.5153 | 2.5121 | 7.8938 | -1.2085 | -1.1863 | 0.3301 |
| O4 | x | 2.7311 | 0.7923 | 1.9047 | -0.1164 | -1.7132 | 0.4380 |
| O4 | y | 0.8162 | 2.7641 | 1.9377 | -1.7147 | -0.1155 | 0.4265 |
| O4 | z | -2.5153 | -2.5121 | -7.8938 | 1.2085 | 1.1863 | -0.3301 |
| O5 | x | -2.6888 | -0.7647 | -1.9101 | -0.0828 | 1.7292 | 0.3869 |
| O5 | y | 0.7493 | 2.5801 | 1.8376 | 1.7050 | -0.0915 | -0.4063 |
| O5 | z | 2.5385 | 2.5089 | 8.0382 | 1.1160 | -1.1970 | -0.3002 |
| O6 | x | 0.9323 | 0.9256 | 0.3689 | 0.0074 | 0.0188 | 1.7217 |
| O6 | y | 1.9904 | 11.4144 | 2.2399 | 0.0662 | 0.0028 | 0.9657 |
| O6 | z | 0.0336 | 0.0767 | 0.0457 | 1.9849 | 0.2130 | 0.0113 |
| O7 | x | -2.5318 | -0.7197 | -1.8598 | -0.0611 | -1.7231 | -0.3596 |
| O7 | y | -0.7020 | -2.5033 | -1.8344 | -1.7219 | -0.0619 | -0.3661 |
| O7 | z | -2.5206 | -2.5254 | -8.1680 | -1.1186 | -1.1365 | -0.2686 |
| O8 | x | 0.9429 | 0.9411 | 0.3729 | 0.0137 | -0.0361 | -1.7237 |
| O8 | y | -1.9930 | -11.4096 | -2.2388 | -0.0717 | 0.0188 | 0.9813 |
| O8 | z | -0.0396 | -0.0744 | -0.1048 | -1.9834 | 0.2171 | 0.0087 |
| O9 | x | 2.6888 | 0.7647 | 1.9101 | 0.0828 | -1.7292 | -0.3869 |
| O9 | y | -0.7493 | -2.5801 | -1.8376 | -1.7050 | 0.0915 | 0.4063 |
| O9 | z | -2.5385 | -2.5089 | -8.0382 | -1.1160 | 1.1970 | 0.3002 |
| O10 | x | -0.9323 | -0.9256 | -0.3689 | -0.0074 | -0.0188 | -1.7217 |
| O10 | y | -1.9904 | -11.4144 | -2.2399 | -0.0662 | -0.0028 | -0.9657 |
| O10 | z | -0.0336 | -0.0767 | -0.0457 | -1.9849 | -0.2130 | -0.0113 |
| O11 | x | 2.5318 | 0.7197 | 1.8598 | 0.0611 | 1.7231 | 0.3596 |
| O11 | y | 0.7020 | 2.5033 | 1.8344 | 1.7219 | 0.0619 | 0.3661 |
| O11 | z | 2.5206 | 2.5254 | 8.1680 | 1.1186 | 1.1365 | 0.2686 |
| O12 | x | -0.9429 | -0.9411 | -0.3729 | -0.0137 | 0.0361 | 1.7237 |
| O12 | y | 1.9930 | 11.4096 | 2.2388 | 0.0717 | -0.0188 | -0.9813 |
| O12 | z | 0.0396 | 0.0744 | 0.1048 | 1.9834 | -0.2171 | -0.0087 |
| O13 | x | -11.4090 | -1.9929 | -2.2386 | -0.0025 | -0.0277 | -0.9820 |
| O13 | y | -0.9418 | -0.9421 | -0.3727 | -0.0235 | -0.0068 | -1.7237 |
| O13 | z | -0.0379 | -0.0404 | -0.0393 | -0.2167 | -1.9835 | -0.0051 |
| O14 | x | 11.4090 | 1.9929 | 2.2386 | 0.0025 | 0.0277 | 0.9820 |
| O14 | y | 0.9418 | 0.9421 | 0.3727 | 0.0235 | 0.0068 | 1.7237 |
| O14 | z | 0.0379 | 0.0404 | 0.0393 | 0.2167 | 1.9835 | 0.0051 |
| O15 | x | -11.4155 | -1.9910 | -2.2394 | 0.0151 | -0.0148 | 0.9659 |
| O15 | y | 0.9242 | 0.9324 | 0.3679 | -0.0266 | 0.0145 | -1.7220 |
| O15 | z | -0.0220 | -0.0352 | -0.0578 | 0.2133 | -1.9842 | 0.0082 |
| O16 | x | 11.4155 | 1.9910 | 2.2394 | -0.0151 | 0.0148 | -0.9659 |
| O16 | y | -0.9242 | -0.9324 | -0.3679 | 0.0266 | -0.0145 | 1.7220 |
| O16 | z | 0.0220 | 0.0352 | 0.0578 | -0.2133 | 1.9842 | -0.0082 |
| Na1 | x | -0.0031 | -0.0161 | 0.0098 | 0.6737 | -0.0017 | -0.0034 |
| Na1 | y | -0.0102 | -0.0059 | -0.0012 | 0.0014 | 0.6736 | -0.0097 |
| Na1 | z | -0.0010 | 0.0005 | -0.0011 | -0.0086 | 0.0033 | 0.3012 |
| Na2 | x | 0.0031 | 0.0161 | -0.0098 | -0.6737 | 0.0017 | 0.0034 |
| Na2 | y | 0.0102 | 0.0059 | 0.0012 | -0.0014 | -0.6736 | 0.0097 |
| Na2 | z | 0.0010 | -0.0005 | 0.0011 | 0.0086 | -0.0033 | -0.3012 |
| Sb1 | x | 3.3646 | -0.6857 | -1.9947 | 0.0161 | 0.0384 | -0.3763 |
| Sb1 | y | -0.6767 | 3.3635 | -1.9968 | 0.0756 | 0.0122 | -0.3852 |
| Sb1 | z | 0.0274 | 0.0593 | -0.1144 | -0.8627 | -0.8619 | 0.0424 |
| Sb2 | x | -3.3646 | 0.6857 | 1.9947 | -0.0161 | -0.0384 | 0.3763 |
| Sb2 | y | 0.6767 | -3.3635 | 1.9968 | -0.0756 | -0.0122 | 0.3852 |
| Sb2 | z | -0.0274 | -0.0593 | 0.1144 | 0.8627 | 0.8619 | -0.0424 |
| Sb3 | x | 3.3637 | -0.6760 | -1.9998 | 0.0122 | 0.0392 | 0.3845 |
| Sb3 | y | 0.6859 | -3.3643 | 1.9965 | -0.0658 | -0.0018 | -0.3748 |
| Sb3 | z | 0.0379 | -0.0577 | 0.0027 | 0.8620 | -0.8641 | -0.0074 |
| Sb4 | x | -3.3637 | 0.6760 | 1.9998 | -0.0122 | -0.0392 | -0.3845 |
| Sb4 | y | -0.6859 | 3.3643 | -1.9965 | 0.0658 | 0.0018 | 0.3748 |
| Sb4 | z | -0.0379 | 0.0577 | -0.0027 | -0.8620 | 0.8641 | 0.0074 |
| Cs1 | x | -0.0168 | 0.0422 | -0.0349 | -1.5127 | 0.0024 | 0.0007 |
| Cs1 | y | -0.0064 | 0.0003 | 0.0240 | -0.0026 | -0.8516 | 0.0264 |
| Cs1 | z | 0.0016 | -0.0021 | -0.0003 | 0.0044 | -0.0292 | -0.8916 |
| Cs2 | x | 0.0168 | -0.0422 | 0.0349 | 1.5127 | -0.0024 | -0.0007 |
| Cs2 | y | 0.0064 | -0.0003 | -0.0240 | 0.0026 | 0.8516 | -0.0264 |
| Cs2 | z | -0.0016 | 0.0021 | 0.0003 | -0.0044 | 0.0292 | 0.8916 |
| Cs3 | x | -0.7633 | -0.2075 | 0.1343 | -0.0095 | 0.0162 | 0.0538 |
| Cs3 | y | -0.2102 | -0.7634 | 0.1343 | -0.0014 | -0.0082 | 0.0562 |
| Cs3 | z | 0.0059 | -0.0134 | -0.0207 | 0.3244 | 0.3237 | -0.0156 |
| Cs4 | x | 0.7633 | 0.2075 | -0.1343 | 0.0095 | -0.0162 | -0.0538 |
| Cs4 | y | 0.2102 | 0.7634 | -0.1343 | 0.0014 | 0.0082 | -0.0562 |
| Cs4 | z | -0.0059 | 0.0134 | 0.0207 | -0.3244 | -0.3237 | 0.0156 |
| Cs5 | x | -0.7633 | -0.2106 | 0.1329 | 0.0002 | 0.0160 | -0.0558 |
| Cs5 | y | 0.2078 | 0.7650 | -0.1329 | 0.0020 | -0.0011 | 0.0544 |
| Cs5 | z | 0.0198 | -0.0035 | -0.0138 | -0.3253 | 0.3260 | 0.0021 |
| Cs6 | x | 0.7633 | 0.2106 | -0.1329 | -0.0002 | -0.0160 | 0.0558 |
| Cs6 | y | -0.2078 | -0.7650 | 0.1329 | -0.0020 | 0.0011 | -0.0544 |
| Cs6 | z | -0.0198 | 0.0035 | 0.0138 | 0.3253 | -0.3260 | -0.0021 |
| Cs7 | x | 0.0000 | 0.0100 | -0.0010 | -0.8518 | 0.0023 | 0.0230 |
| Cs7 | y | 0.0335 | -0.0284 | -0.0207 | -0.0019 | -1.5128 | 0.0198 |
| Cs7 | z | 0.0022 | -0.0009 | -0.0004 | -0.0284 | -0.0165 | -0.8916 |
| Cs8 | x | 0.0123 | 0.0355 | -0.0259 | -1.4419 | 0.0030 | 0.0100 |
| Cs8 | y | 0.0230 | 0.0216 | -0.0060 | -0.0028 | -1.4418 | 0.0336 |
| Cs8 | z | 0.0043 | -0.0037 | -0.0010 | -0.0211 | -0.0395 | -2.0817 |
| Cs9 | x | 0.0000 | -0.0100 | 0.0010 | 0.8518 | -0.0023 | -0.0230 |
| Cs9 | y | -0.0335 | 0.0284 | 0.0207 | 0.0019 | 1.5128 | -0.0198 |
| Cs9 | z | -0.0022 | 0.0009 | 0.0004 | 0.0284 | 0.0165 | 0.8916 |
| Cs10 | x | -0.0123 | -0.0355 | 0.0259 | 1.4419 | -0.0030 | -0.0100 |
| Cs10 | y | -0.0230 | -0.0216 | 0.0060 | 0.0028 | 1.4418 | -0.0336 |
| Cs10 | z | -0.0043 | 0.0037 | 0.0010 | 0.0211 | 0.0395 | 2.0817 |

Summing over the atoms with a mode's eigenvector, over the roots of the masses, gives its Raman tensor, in Å²/√amu. A degenerate mode has one for each partner.

| cm⁻¹ | Symmetry | xx | yy | zz | yz | xz | xy |
| --- | --- | --- | --- | --- | --- | --- | --- |
| 24.9 | Ag | -0.004 | 0.002 | 0.001 | -0.044 | 0.039 | -0.001 |
| 25.1 | Ag | -0.005 | -0.004 | 0.009 | 0.039 | 0.044 | 0.001 |
| 43.7 | Ag | 0.002 | -0.001 | -0.001 | -0.029 | 0.017 | -0.001 |
| 44.0 | Ag | 0.003 | 0.000 | -0.001 | 0.018 | 0.031 | 0.002 |
| 45.3 | Ag | -0.001 | 0.001 | 0.000 | 0.011 | -0.006 | 0.001 |
| 48.7 | Ag | 0.001 | 0.001 | -0.002 | -0.141 | 0.090 | 0.003 |
| 48.7 | Ag | -0.003 | -0.006 | 0.001 | 0.090 | 0.142 | -0.008 |
| 52.5 | Ag | 0.000 | 0.000 | 0.000 | -0.001 | -0.002 | -0.247 |
| 52.6 | Ag | 0.000 | 0.000 | 0.000 | 0.003 | -0.002 | -0.006 |
| 60.8 | Ag | 0.002 | 0.005 | -0.003 | -0.121 | -0.078 | -0.100 |
| 60.9 | Ag | 0.014 | -0.016 | 0.000 | -0.086 | 0.141 | -0.008 |
| 61.0 | Ag | -0.001 | -0.003 | 0.002 | 0.076 | 0.039 | -0.165 |
| 61.8 | Ag | 0.113 | -0.112 | 0.000 | 0.010 | -0.020 | 0.001 |
| 66.2 | Ag | 0.010 | 0.009 | -0.089 | 0.003 | 0.003 | 0.000 |
| 76.5 | Ag | -0.002 | 0.002 | -0.004 | -0.026 | 0.033 | 0.000 |
| 76.6 | Ag | 0.000 | 0.000 | -0.008 | 0.033 | 0.026 | -0.001 |
| 83.6 | Ag | 0.000 | 0.000 | 0.000 | 0.004 | -0.002 | 0.000 |
| 91.6 | Ag | 0.000 | 0.000 | 0.000 | 0.000 | -0.001 | -0.029 |
| 92.4 | Ag | 0.000 | 0.000 | 0.001 | 0.012 | 0.007 | 0.161 |
| 96.4 | Ag | 0.017 | -0.015 | 0.000 | -0.063 | 0.156 | -0.002 |
| 96.4 | Ag | -0.001 | 0.000 | 0.004 | 0.158 | 0.064 | -0.007 |
| 99.7 | Ag | 0.164 | -0.164 | 0.000 | 0.012 | -0.024 | 0.000 |
| 109.8 | Ag | 0.002 | -0.002 | -0.007 | 0.021 | 0.018 | 0.003 |
| 109.9 | Ag | -0.009 | 0.008 | 0.003 | 0.017 | -0.019 | 0.001 |
| 118.1 | Ag | 0.287 | 0.287 | 0.046 | 0.003 | 0.003 | 0.000 |
| 118.2 | Ag | -0.012 | -0.011 | -0.002 | -0.002 | 0.001 | 0.000 |
| 126.2 | Ag | 0.150 | -0.150 | 0.000 | -0.003 | 0.004 | 0.000 |
| 203.9 | Ag | 0.001 | 0.000 | 0.000 | 0.006 | 0.002 | -0.215 |
| 226.6 | Ag | -0.004 | -0.011 | -0.020 | 0.201 | 0.207 | 0.010 |
| 226.7 | Ag | -0.004 | 0.005 | 0.009 | 0.201 | -0.194 | 0.005 |
| 230.3 | Ag | -0.017 | -0.010 | 0.024 | 0.899 | 0.878 | -0.009 |
| 230.4 | Ag | -0.040 | 0.050 | -0.011 | -0.880 | 0.901 | -0.007 |
| 258.7 | Ag | 0.000 | 0.002 | -0.005 | -0.022 | 0.012 | -0.007 |
| 259.0 | Ag | -0.001 | 0.002 | 0.004 | 0.004 | 0.010 | 0.979 |
| 263.8 | Ag | 0.321 | 0.321 | -1.883 | 0.021 | 0.007 | 0.001 |
| 289.3 | Ag | 0.002 | -0.001 | 0.001 | -0.019 | -0.015 | -0.515 |
| 299.9 | Ag | -1.408 | 1.407 | 0.000 | 0.014 | -0.006 | -0.003 |
| 304.2 | Ag | -0.005 | -0.026 | 0.062 | 0.226 | 0.304 | -0.018 |
| 304.3 | Ag | -0.019 | 0.018 | -0.005 | 0.305 | -0.226 | -0.005 |
| 312.4 | Ag | -0.099 | -0.098 | 1.049 | -0.025 | -0.029 | 0.001 |
| 707.7 | Ag | -0.008 | 0.017 | 0.001 | 0.009 | -0.005 | 0.000 |
| 718.4 | Ag | -3.188 | 3.199 | 0.002 | 0.034 | -0.016 | -0.011 |
| 722.2 | Ag | 0.051 | 0.015 | 0.001 | -0.025 | -0.023 | -0.932 |
| 726.8 | Ag | -4.736 | -4.728 | -1.527 | 0.009 | 0.060 | -0.011 |
| 728.9 | Ag | -0.345 | -0.339 | -0.311 | -0.823 | -0.841 | 0.052 |
| 729.1 | Ag | 0.075 | 0.118 | 0.066 | -0.845 | 0.824 | 0.006 |
| 738.8 | Ag | -0.009 | -0.007 | -0.024 | 0.034 | 0.021 | 0.046 |
| 750.9 | Ag | -2.522 | -2.522 | -5.620 | 0.053 | 0.051 | 0.000 |

## The lines of a powder

A powder sees only a tensor's mean a and its anisotropy γ, summed in squares over any partners. The activity, here for each primitive cell, is 45a² + 7γ², and the depolarisation ratio is 3γ²/(45a² + 4γ²), which is 0.75 unless the mode keeps the whole symmetry. For the strongest line, at 727 cm⁻¹ (Ag), a² = 13.4234 and γ² = 10.2870 Å⁴/amu, so 45a² + 7γ² = 676.06. A line's area is the activity times (ν₀ − ν)⁴ (n + 1)/ν, where ν₀ is the laser's 18,797 cm⁻¹ and n is the mode's occupation, here 0.032 at 300 K. As the share of the light that is sent straight back, this line's is 83.8 × 10⁻⁹ per cm and steradian.

| cm⁻¹ | Symmetry | a² | γ² | Activity (Å⁴/amu) | Depolarisation | Area (strongest = 100) | Kinetic energy and motion |
| --- | --- | --- | --- | --- | --- | --- | --- |
| 24.9 | Ag | 0 | 0.0104 | 0.0728 | 0.75 | 3.2 | Cs 62%, O 33% |
| 25.1 | Ag | 0 | 0.0106 | 0.0743 | 0.75 | 3.2 | Cs 62%, O 33% |
| 43.7 | Ag | 0 | 0.0034 | 0.0240 | 0.75 | 0.4 | Cs 55%, O 24%, Sb 20% |
| 44.0 | Ag | 0 | 0.0039 | 0.0272 | 0.75 | 0.4 | Cs 54%, O 25%, Sb 21% |
| 45.3 | Ag | 0 | 0.0005 | 0.0036 | 0.75 | 0.0 | Cs 60%, O 22%, Sb 17% |
| 48.7 | Ag | 0 | 0.0845 | 0.591 | 0.75 | 7.0 | Cs 97% |
| 48.7 | Ag | 0 | 0.0848 | 0.594 | 0.75 | 7.1 | Cs 97% |
| 52.5 | Ag | 0 | 0.183 | 1.28 | 0.75 | 13.2 | Cs 95% |
| 52.6 | Ag | 0 | 0.0002 | 0.0011 | 0.75 | 0.0 | Cs 56%, Sb 29%, O 15% |
| 60.8 | Ag | 0 | 0.0918 | 0.643 | 0.75 | 5.0 | Cs 79% |
| 60.9 | Ag | 0 | 0.0828 | 0.580 | 0.75 | 4.5 | Cs 76%, Sb 15% |
| 61.0 | Ag | 0 | 0.104 | 0.726 | 0.75 | 5.6 | Cs 84% |
| 61.8 | Ag | 0 | 0.0395 | 0.276 | 0.75 | 2.1 | Cs 92% |
| 66.2 | Ag | 0.0005 | 0.0097 | 0.0919 | 0.46 | 0.6 | Cs 96% |
| 76.5 | Ag | 0 | 0.0054 | 0.0377 | 0.75 | 0.2 | Cs 66%, O 32% |
| 76.6 | Ag | 0 | 0.0055 | 0.0386 | 0.74 | 0.2 | Cs 66%, O 32% |
| 83.6 | Ag | 0 | 0.0001 | 0.0005 | 0.75 | 0.0 | O 61%, Cs 38%; turns SbO₄ groups |
| 91.6 | Ag | 0 | 0.0026 | 0.0182 | 0.75 | 0.1 | Cs 97% |
| 92.4 | Ag | 0 | 0.0781 | 0.546 | 0.75 | 2.0 | Sb 52%, O 25%, Cs 16%; shifts SbO₄ groups |
| 96.4 | Ag | 0 | 0.0861 | 0.602 | 0.75 | 2.0 | O 53%, Cs 25%, Sb 16% |
| 96.4 | Ag | 0 | 0.0870 | 0.609 | 0.75 | 2.0 | O 53%, Cs 25%, Sb 15% |
| 99.7 | Ag | 0 | 0.0828 | 0.579 | 0.75 | 1.8 | Sb 55%, O 37%; shifts SbO₄ groups |
| 109.8 | Ag | 0 | 0.0024 | 0.0167 | 0.74 | 0.0 | O 66%, Cs 19%; turns SbO₄ groups |
| 109.9 | Ag | 0 | 0.0023 | 0.0159 | 0.75 | 0.0 | O 67%, Cs 19%; turns SbO₄ groups |
| 118.1 | Ag | 0.0427 | 0.0584 | 2.33 | 0.08 | 5.4 | Sb 70%, O 26%; shifts SbO₄ groups |
| 118.2 | Ag | 0.0001 | 0.0001 | 0.0037 | 0.10 | 0.0 | Cs 43%, O 41%, Sb 15% |
| 126.2 | Ag | 0 | 0.0673 | 0.471 | 0.75 | 1.0 | O 90%; turns SbO₄ groups |
| 203.9 | Ag | 0 | 0.139 | 0.976 | 0.75 | 0.9 | Na 87% |
| 226.6 | Ag | 0.0001 | 0.250 | 1.75 | 0.75 | 1.4 | Na 51%, O 48% |
| 226.7 | Ag | 0 | 0.234 | 1.64 | 0.75 | 1.3 | Na 51%, O 48% |
| 230.3 | Ag | 0 | 4.74 | 33.2 | 0.75 | 25.0 | O 94%; bends SbO₄ groups |
| 230.4 | Ag | 0 | 4.77 | 33.4 | 0.75 | 25.2 | O 94%; bends SbO₄ groups |
| 258.7 | Ag | 0 | 0.0020 | 0.0139 | 0.75 | 0.0 | O 75%, Sb 24%; bends SbO₄ groups |
| 259.0 | Ag | 0 | 2.87 | 20.1 | 0.75 | 12.6 | O 98%; bends SbO₄ groups |
| 263.8 | Ag | 0.171 | 4.86 | 41.7 | 0.54 | 25.4 | O 99%; bends SbO₄ groups |
| 289.3 | Ag | 0 | 0.796 | 5.57 | 0.75 | 2.9 | O 79%, Sb 18%; bends SbO₄ groups |
| 299.9 | Ag | 0 | 5.94 | 41.6 | 0.75 | 20.8 | O 86%; bends SbO₄ groups |
| 304.2 | Ag | 0.0001 | 0.437 | 3.07 | 0.75 | 1.5 | O 52%, Na 28%, Sb 19%; bends SbO₄ groups |
| 304.3 | Ag | 0 | 0.433 | 3.03 | 0.75 | 1.5 | O 52%, Na 29%, Sb 19%; bends SbO₄ groups |
| 312.4 | Ag | 0.0808 | 1.32 | 12.9 | 0.44 | 6.1 | O 88%; bends SbO₄ groups |
| 707.7 | Ag | 0 | 0.0008 | 0.0060 | 0.64 | 0.0 | O 86%; stretches Sb–O out of phase |
| 718.4 | Ag | 0 | 30.6 | 214 | 0.75 | 32.2 | O 85%; stretches Sb–O out of phase |
| 722.2 | Ag | 0.0005 | 2.61 | 18.3 | 0.75 | 2.7 | O 88%; stretches Sb–O out of phase |
| 726.8 | Ag | 13.4 | 10.3 | 676 | 0.05 | 100.0 | O 93%; stretches Sb–O |
| 728.9 | Ag | 0.110 | 4.16 | 34.1 | 0.58 | 5.0 | O 87%; stretches Sb–O out of phase |
| 729.1 | Ag | 0.0074 | 4.18 | 29.6 | 0.74 | 4.4 | O 87%; stretches Sb–O out of phase |
| 738.8 | Ag | 0.0002 | 0.0113 | 0.0872 | 0.64 | 0.0 | O 99%; stretches Sb–O symmetrically |
| 750.9 | Ag | 12.6 | 9.61 | 636 | 0.05 | 90.2 | O 93%; stretches Sb–O |

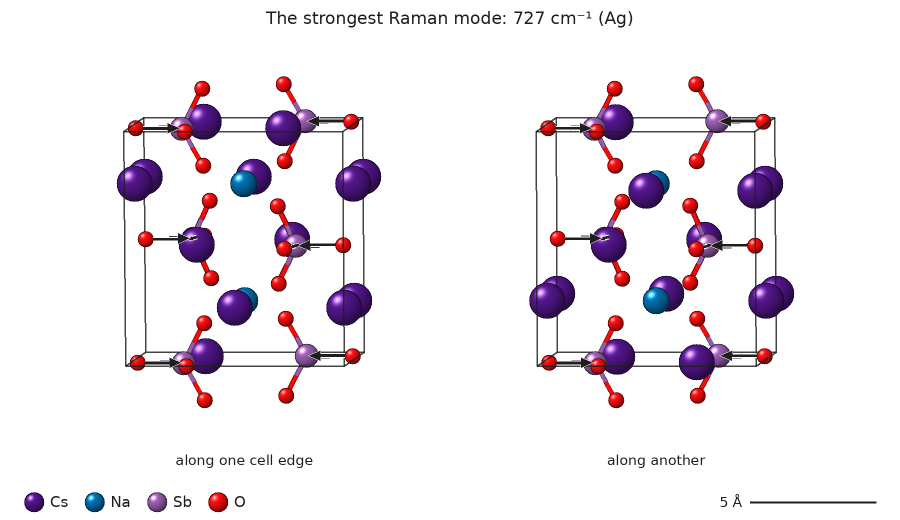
The strongest Raman mode of polymorph F1 of Cs5NaSb2O8, at 727 cm⁻¹ (Ag). Its kinetic energy and motion: O 93%; stretches Sb–O. The arrows give the atoms' displacements, much enlarged and seen along two edges of the cell. Those under 15% of the largest are left out.

With each line a Lorentzian of 6 cm⁻¹, an assumed width, the spectrum's peaks are as follows, in % of the tallest.

| cm⁻¹ | Height |
| --- | --- |
| 25 | 6.1 |
| 50 | 18.9 |
| 52 | 19.0 |
| 61 | 17.6 |
| 96 | 5.4 |
| 118 | 5.3 |
| 204 | 1.6 |
| 230 | 46.2 |
| 264 | 26.5 |
| 290 | 4.8 |
| 300 | 20.3 |
| 312 | 7.0 |
| 719 | 41.7 |
| 727 | 100.0 |
| 751 | 82.4 |

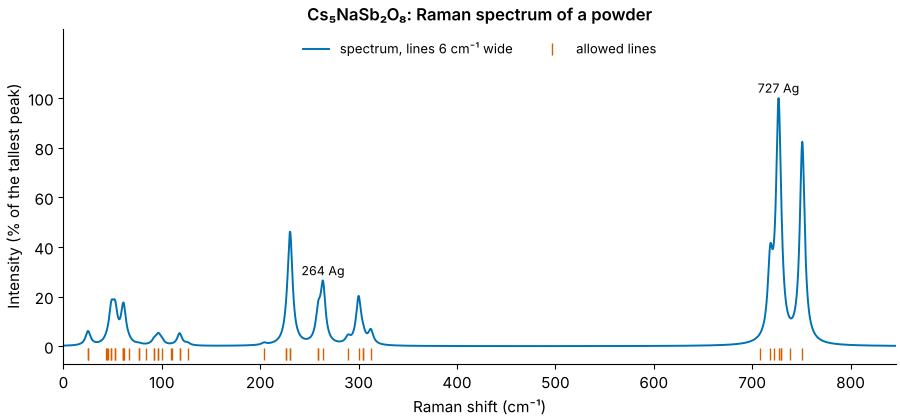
The Stokes Raman spectrum of a powder of polymorph F1 of Cs5NaSb2O8, for a laser at 532 nm and 300 K, with resonance left out, with an assumed width of 6 cm⁻¹. The ticks mark every real line that symmetry allows.

## Error bars

The program's bound of 0.0898 Å² is 1% of the largest slope, 11.4 Å². An area goes as a slope's square, so the strongest lines' areas are within about 2%, and weak lines' less well.

The error bars are numerical, and rounded up. They leave out the functional's own error, which is usually the larger, and all effects of temperature.

```
Our DFT code, r²SCAN, the Raman tensors by third-order perturbation theory: 32 atoms (P-1 at rest), 2×2×2 k-points, 500 eV, 4.1 min on one NVIDIA GB200 GPU
```

## Limits

The polarisability is the static one. Widths are assumed, and overtones and longitudinal lines are left out.
